# The electronic structure of NaCuAgAuO2, state by state (part 1 of 2)

The nominal charges in NaCuAgAuO2 are Na +1, Cu +1, Ag +1, Au +1 and O -2. A search with a learned interatomic potential found its low states, of which a few were chosen to stand for the rest. The states were relaxed in DFT (VASP 6.6.1, r²SCAN+rVV10, PAW, a cutoff of 600 eV, no spin-orbit coupling and no U), keeping their symmetry. They were picked by the potential's energies, as the lowest states of the close polymorphs and of some unlike ones, with samples of the orderings, so some low states are left out. The relaxations used a coarser k-mesh than the final energies and bands. Spins started parallel, so other magnetic orders weren't tried here. A structure is given by its space group, its conventional cell in Å and degrees, and one atom of each site, with its Wyckoff position and fractional coordinates. Wave vectors and meshes refer to the primitive cell that was calculated, which isn't always the one printed. An atom's neighbours are those within 1.2 times the distance of its nearest, with each distance scaled by the two atoms' covalent radii, and any within the sum of those radii.

F1-1, one ordering of polymorph F1, has 24 atoms in the cell that was calculated.
Its relaxation, from the learned potential's structure, with the volume in Å³/atom, the pressure in GPa, the largest force in eV/Å and the energy in meV/atom above the last step's:
13.244 +0.19 0.215 +2.59
12.994 +1.56 0.225 +3.28
13.197 +0.15 0.051 +1.65
13.179 +0.12 0.027 +1.61
13.179 +0.22 0.085 +0.13
13.444 -1.16 0.097 +1.17
13.179 +0.01 0.016 0.00
Relaxed:
P21/m; a 5.995, b 2.813, c 18.756, α 90.0, β 90.7, γ 90.0
Na 2e 0.905 0.250 0.301
Na 2e 0.370 0.250 0.570
Cu 2e 0.601 0.750 0.716
Cu 2e 0.867 0.250 0.567
Ag 2e 0.124 0.750 0.160
Ag 2e 0.635 0.750 0.165
Au 2e 0.873 0.250 0.055
Au 2e 0.381 0.250 0.056
O 2e 0.813 0.250 0.724
O 2e 0.066 0.750 0.578
O 2e 0.389 0.250 0.711
O 2e 0.668 0.750 0.557
Na has 5 or 6 O at 2.26–2.65 Å; Cu has 4 O at 1.85–1.90 Å; Ag has 1 O at 2.20–2.32 Å.
By those neighbours, the Na polyhedra share edges with one another and form chains; the Cu polyhedra share edges with one another and form chains; no two Ag share an anion; no two Au share an anion. All the bonds between cations and anions together form isolated groups and sheets.

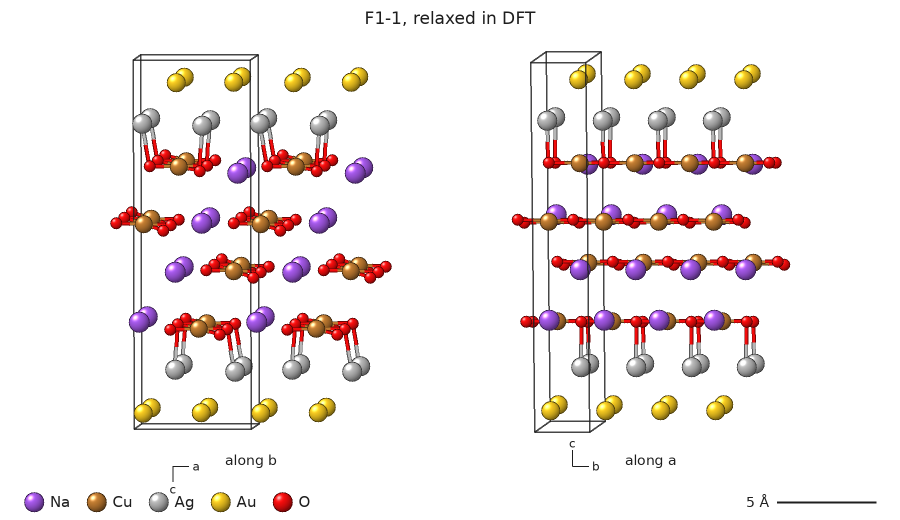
F1-1, relaxed in DFT, seen along b (left) and along a (right), with its conventional cell outlined. The bonds of Na are left out.

Volume 13.18 Å³/atom. Energy 0.0 meV/atom above DFT's lowest, where the learned potential had 0.0 above its own lowest of these.
On the final k-mesh, 12×6×2, the largest force is 0.014 eV/Å.
It is a metal, with 0.223 states per eV and atom at the Fermi level (0.148 up and 0.075 down), whose weight in the atoms' spheres is 36% Cu d, 36% O p, 9% Au d, 6% Ag d and 4% Au p.
The net moment's size is 1.43 μB for the 24 atoms, with O 0.00 to 0.12 and Cu 0.01 to 0.42 in the atoms' spheres.
The relaxation and the bands in r²SCAN+rVV10 took 28233 s on 16 CPU cores (AMD EPYC), not counting earlier runs of it.
The bands nearest the Fermi level, in eV from it, for the up spin:
Γ: -1.95 -1.41 -1.36 -1.17 -1.13 -1.11 -0.86 -0.85 0.01 0.09 0.48 0.48 1.08 1.09 2.01 2.92
Z: -1.21 -1.02 -1.02 -0.08 -0.08 -0.03 -0.03 0.48 0.48 0.67 0.67 2.39 2.39 4.62 4.62 5.02
D: -1.18 -1.04 -1.04 -0.08 -0.08 -0.03 -0.03 0.48 0.48 0.67 0.67 2.39 2.39 4.62 4.62 5.02
B: -1.95 -1.40 -1.32 -1.21 -1.17 -1.06 -0.85 -0.85 0.01 0.09 0.48 0.48 1.08 1.09 1.94 3.07
A: -2.02 -1.99 -1.79 -1.70 -1.33 -1.25 -1.01 0.50 0.50 0.52 0.61 1.08 1.14 2.98 3.17 4.74
E: -1.11 -1.00 -1.00 -0.26 -0.26 0.35 0.35 0.98 0.98 1.01 1.01 2.38 2.38 2.45 2.45 4.98
C_2: -1.11 -1.00 -1.00 -0.26 -0.26 0.35 0.35 0.98 0.98 1.01 1.01 2.38 2.38 2.45 2.45 4.99
Y_2: -2.00 -1.98 -1.80 -1.69 -1.34 -1.25 -1.03 0.50 0.50 0.52 0.62 1.08 1.14 2.99 3.17 4.66
0.1 of the way from Γ to Z: -1.95 -1.37 -1.36 -1.18 -1.13 -0.98 -0.76 -0.75 0.11 0.20 0.41 0.41 1.01 1.01 2.07 3.03
0.2 of the way from Γ to Z: -1.97 -1.36 -1.36 -1.22 -1.17 -0.64 -0.53 -0.49 0.21 0.23 0.45 0.53 0.81 0.82 2.24 3.36
0.3 of the way from Γ to Z: -1.89 -1.40 -1.39 -1.28 -1.23 -0.35 -0.28 -0.11 0.01 0.03 0.54 0.59 0.94 1.03 2.49 3.85
0.4 of the way from Γ to Z: -1.67 -1.45 -1.44 -1.37 -1.31 -0.27 -0.22 0.06 0.06 0.29 0.33 0.42 1.53 1.62 2.79 4.30
0.5 of the way from Γ to Z: -1.57 -1.52 -1.45 -1.41 -1.36 -0.32 -0.29 0.19 0.33 0.35 0.38 0.70 2.15 2.24 3.14 4.53
0.6 of the way from Γ to Z: -1.62 -1.58 -1.47 -1.29 -1.23 -0.29 -0.27 0.18 0.34 0.71 0.74 1.06 2.77 2.86 3.55 4.86
0.7 of the way from Γ to Z: -1.61 -1.59 -1.35 -1.13 -1.08 -0.22 -0.20 0.25 0.40 1.13 1.17 1.38 3.35 3.44 3.75 4.07
0.8 of the way from Γ to Z: -1.55 -1.50 -1.18 -1.05 -0.89 -0.13 -0.12 0.35 0.45 1.49 1.66 1.67 2.51 3.91 3.98 4.65
0.9 of the way from Γ to Z: -1.17 -1.12 -1.04 -0.88 -0.43 -0.06 -0.06 0.43 0.48 1.23 1.33 2.14 2.16 4.30 4.46 4.61
0.1 of the way from Z to D: -1.21 -1.02 -1.02 -0.08 -0.08 -0.03 -0.03 0.48 0.48 0.67 0.67 2.39 2.39 4.62 4.62 5.02
0.2 of the way from Z to D: -1.20 -1.02 -1.02 -0.08 -0.08 -0.03 -0.03 0.48 0.48 0.67 0.67 2.39 2.39 4.62 4.62 5.02
0.3 of the way from Z to D: -1.20 -1.03 -1.03 -0.08 -0.08 -0.03 -0.03 0.48 0.48 0.67 0.67 2.39 2.39 4.62 4.62 5.02
0.4 of the way from Z to D: -1.20 -1.03 -1.03 -0.08 -0.08 -0.03 -0.03 0.48 0.48 0.67 0.67 2.39 2.39 4.62 4.62 5.02
0.5 of the way from Z to D: -1.19 -1.03 -1.03 -0.08 -0.08 -0.03 -0.03 0.48 0.48 0.67 0.67 2.39 2.39 4.62 4.62 5.02
0.6 of the way from Z to D: -1.19 -1.04 -1.04 -0.08 -0.08 -0.03 -0.03 0.48 0.48 0.67 0.67 2.39 2.39 4.62 4.62 5.02
0.7 of the way from Z to D: -1.19 -1.04 -1.04 -0.08 -0.08 -0.03 -0.03 0.48 0.48 0.67 0.67 2.39 2.39 4.62 4.62 5.02
0.8 of the way from Z to D: -1.18 -1.04 -1.04 -0.08 -0.08 -0.03 -0.03 0.48 0.48 0.67 0.67 2.39 2.39 4.62 4.62 5.02
0.9 of the way from Z to D: -1.18 -1.04 -1.04 -0.08 -0.08 -0.03 -0.03 0.48 0.48 0.67 0.67 2.39 2.39 4.62 4.62 5.02
0.1 of the way from D to B: -1.31 -1.05 -1.02 -0.89 -0.44 -0.06 -0.06 0.43 0.48 1.24 1.33 2.14 2.16 4.29 4.46 4.61
0.2 of the way from D to B: -1.62 -1.36 -1.23 -1.04 -0.89 -0.13 -0.12 0.35 0.45 1.49 1.66 1.67 2.50 3.91 3.98 4.65
0.3 of the way from D to B: -1.62 -1.50 -1.47 -1.13 -1.05 -0.22 -0.20 0.25 0.40 1.13 1.17 1.37 3.35 3.44 3.75 4.08
0.4 of the way from D to B: -1.62 -1.58 -1.49 -1.27 -1.22 -0.29 -0.28 0.18 0.34 0.71 0.74 1.06 2.77 2.86 3.56 4.86
0.5 of the way from D to B: -1.58 -1.52 -1.49 -1.39 -1.34 -0.32 -0.29 0.19 0.33 0.35 0.38 0.70 2.15 2.24 3.14 4.53
0.6 of the way from D to B: -1.70 -1.47 -1.43 -1.34 -1.32 -0.27 -0.22 0.06 0.06 0.30 0.31 0.42 1.53 1.61 2.78 4.30
0.7 of the way from D to B: -1.90 -1.42 -1.37 -1.27 -1.24 -0.35 -0.28 -0.10 0.00 0.03 0.54 0.59 0.94 1.02 2.46 3.96
0.8 of the way from D to B: -1.97 -1.38 -1.34 -1.21 -1.18 -0.63 -0.53 -0.49 0.21 0.23 0.45 0.53 0.81 0.82 2.19 3.49
0.9 of the way from D to B: -1.95 -1.38 -1.32 -1.18 -1.16 -0.95 -0.76 -0.75 0.11 0.20 0.41 0.41 1.01 1.01 2.01 3.17
0.1 of the way from B to Γ: -1.95 -1.40 -1.33 -1.21 -1.17 -1.06 -0.85 -0.85 0.01 0.09 0.48 0.48 1.08 1.09 1.94 3.06
0.2 of the way from B to Γ: -1.95 -1.40 -1.33 -1.20 -1.17 -1.06 -0.85 -0.85 0.01 0.09 0.48 0.48 1.08 1.09 1.94 3.05
0.3 of the way from B to Γ: -1.95 -1.40 -1.33 -1.20 -1.17 -1.07 -0.85 -0.85 0.01 0.09 0.48 0.48 1.08 1.09 1.95 3.04
0.4 of the way from B to Γ: -1.95 -1.40 -1.34 -1.19 -1.16 -1.07 -0.86 -0.85 0.01 0.09 0.48 0.48 1.08 1.09 1.96 3.02
0.5 of the way from B to Γ: -1.95 -1.40 -1.35 -1.19 -1.16 -1.08 -0.86 -0.85 0.01 0.09 0.48 0.48 1.08 1.09 1.97 2.99
0.6 of the way from B to Γ: -1.95 -1.41 -1.35 -1.18 -1.16 -1.08 -0.86 -0.85 0.01 0.09 0.48 0.48 1.08 1.09 1.98 2.97
0.7 of the way from B to Γ: -1.95 -1.41 -1.36 -1.18 -1.15 -1.09 -0.86 -0.85 0.01 0.09 0.48 0.48 1.08 1.09 1.99 2.95
0.8 of the way from B to Γ: -1.95 -1.41 -1.36 -1.18 -1.14 -1.10 -0.86 -0.85 0.01 0.09 0.48 0.48 1.08 1.09 2.00 2.93
0.9 of the way from B to Γ: -1.95 -1.41 -1.36 -1.17 -1.13 -1.11 -0.86 -0.85 0.01 0.09 0.48 0.48 1.08 1.09 2.01 2.92
0.1 of the way from Γ to A: -1.96 -1.44 -1.35 -1.26 -1.17 -1.12 -1.08 -0.59 -0.08 0.36 0.48 0.48 1.08 1.10 2.03 2.94
0.2 of the way from Γ to A: -1.98 -1.66 -1.43 -1.37 -1.17 -1.14 -1.07 -0.64 0.24 0.48 0.48 0.68 1.07 1.10 2.08 3.02
0.3 of the way from Γ to A: -2.00 -1.94 -1.51 -1.47 -1.16 -1.16 -1.06 -0.64 0.48 0.48 0.72 0.93 1.07 1.11 2.16 3.13
0.4 of the way from Γ to A: -2.04 -2.00 -1.68 -1.53 -1.18 -1.13 -1.07 -0.52 0.49 0.49 1.07 1.08 1.11 1.24 2.26 3.28
0.5 of the way from Γ to A: -2.01 -2.00 -1.79 -1.58 -1.21 -1.12 -1.08 -0.35 0.49 0.49 1.07 1.12 1.14 1.77 2.39 3.47
0.6 of the way from Γ to A: -2.01 -1.99 -1.84 -1.64 -1.25 -1.15 -1.06 -0.17 0.49 0.49 1.08 1.10 1.13 2.27 2.57 3.69
0.7 of the way from Γ to A: -2.01 -1.99 -1.83 -1.69 -1.27 -1.19 -1.04 0.02 0.50 0.50 1.01 1.08 1.14 2.55 2.98 3.74
0.8 of the way from Γ to A: -2.01 -1.99 -1.80 -1.72 -1.30 -1.22 -1.03 0.21 0.50 0.50 0.88 1.08 1.14 2.73 3.33 3.79
0.9 of the way from Γ to A: -2.01 -1.99 -1.79 -1.71 -1.32 -1.25 -1.02 0.39 0.50 0.50 0.74 1.08 1.14 2.88 3.27 4.28
0.1 of the way from A to E: -2.00 -1.98 -1.76 -1.65 -1.31 -1.26 -1.03 0.38 0.41 0.59 0.71 1.00 1.04 3.03 3.22 4.83
0.2 of the way from A to E: -1.95 -1.95 -1.73 -1.50 -1.29 -1.27 -1.07 0.13 0.18 0.73 0.77 0.81 0.90 3.15 3.34 5.08
0.3 of the way from A to E: -1.92 -1.88 -1.71 -1.38 -1.25 -1.25 -1.09 -0.17 -0.10 0.43 0.50 1.03 1.16 3.32 3.52 5.46
0.4 of the way from A to E: -1.90 -1.80 -1.70 -1.42 -1.33 -1.03 -1.02 -0.43 -0.31 0.12 0.28 1.33 1.47 3.54 3.75 5.92
0.5 of the way from A to E: -1.80 -1.77 -1.63 -1.43 -1.42 -0.95 -0.78 -0.53 -0.34 -0.06 0.18 1.69 1.83 3.80 4.02 6.30
0.6 of the way from A to E: -1.78 -1.66 -1.56 -1.44 -1.34 -0.82 -0.61 -0.35 -0.19 -0.07 0.18 2.08 2.23 4.12 4.34 6.23
0.7 of the way from A to E: -1.70 -1.55 -1.45 -1.28 -1.20 -0.63 -0.47 0.02 0.06 0.12 0.25 2.53 2.69 4.48 4.64 4.99
0.8 of the way from A to E: -1.31 -1.26 -1.23 -1.09 -1.04 -0.42 -0.33 0.16 0.32 0.65 0.66 2.99 3.17 3.58 3.62 5.00
0.9 of the way from A to E: -1.10 -1.04 -1.03 -0.41 -0.34 -0.14 -0.07 0.28 0.36 1.45 1.45 2.26 2.31 3.12 3.27 4.67
0.1 of the way from E to Z: -1.11 -1.00 -1.00 -0.26 -0.26 0.35 0.35 0.86 0.86 1.14 1.14 2.12 2.12 2.72 2.72 4.96
0.2 of the way from E to Z: -1.11 -1.00 -1.00 -0.24 -0.24 0.36 0.36 0.73 0.73 1.29 1.29 1.83 1.83 3.02 3.02 4.92
0.3 of the way from E to Z: -1.12 -1.01 -1.01 -0.22 -0.22 0.37 0.37 0.60 0.60 1.44 1.44 1.58 1.58 3.31 3.31 4.87
0.4 of the way from E to Z: -1.12 -1.01 -1.01 -0.19 -0.19 0.39 0.39 0.47 0.47 1.31 1.31 1.62 1.62 3.60 3.60 4.83
0.5 of the way from E to Z: -1.13 -1.02 -1.02 -0.15 -0.15 0.35 0.35 0.41 0.41 1.11 1.11 1.79 1.79 3.87 3.87 4.80
0.6 of the way from E to Z: -1.15 -1.02 -1.02 -0.12 -0.12 0.23 0.23 0.43 0.43 0.94 0.94 1.96 1.96 4.12 4.12 4.77
0.7 of the way from E to Z: -1.16 -1.02 -1.02 -0.09 -0.09 0.11 0.11 0.45 0.45 0.82 0.82 2.12 2.12 4.34 4.34 4.77
0.8 of the way from E to Z: -1.18 -1.02 -1.02 -0.07 -0.07 0.02 0.02 0.47 0.47 0.74 0.74 2.26 2.26 4.52 4.52 4.80
0.9 of the way from E to Z: -1.20 -1.02 -1.02 -0.07 -0.07 -0.03 -0.03 0.47 0.47 0.69 0.69 2.36 2.36 4.60 4.60 4.92
0.1 of the way from Z to C_2: -1.20 -1.02 -1.02 -0.07 -0.07 -0.03 -0.03 0.47 0.47 0.69 0.69 2.36 2.36 4.60 4.60 4.92
0.2 of the way from Z to C_2: -1.18 -1.02 -1.02 -0.07 -0.07 0.02 0.02 0.47 0.47 0.74 0.74 2.26 2.26 4.52 4.52 4.80
0.3 of the way from Z to C_2: -1.17 -1.02 -1.02 -0.09 -0.09 0.11 0.11 0.45 0.45 0.82 0.82 2.12 2.12 4.34 4.34 4.76
0.4 of the way from Z to C_2: -1.15 -1.02 -1.02 -0.12 -0.12 0.23 0.23 0.43 0.43 0.94 0.94 1.96 1.96 4.12 4.12 4.77
0.5 of the way from Z to C_2: -1.14 -1.01 -1.01 -0.15 -0.15 0.35 0.35 0.41 0.41 1.11 1.11 1.79 1.79 3.87 3.87 4.79
0.6 of the way from Z to C_2: -1.12 -1.01 -1.01 -0.19 -0.19 0.39 0.39 0.47 0.47 1.31 1.31 1.62 1.62 3.60 3.60 4.83
0.7 of the way from Z to C_2: -1.12 -1.01 -1.01 -0.22 -0.22 0.37 0.37 0.60 0.60 1.44 1.44 1.58 1.58 3.31 3.31 4.87
0.8 of the way from Z to C_2: -1.11 -1.00 -1.00 -0.24 -0.24 0.36 0.36 0.73 0.73 1.29 1.29 1.83 1.83 3.02 3.02 4.92
0.9 of the way from Z to C_2: -1.11 -1.00 -1.00 -0.26 -0.26 0.35 0.35 0.86 0.86 1.14 1.14 2.12 2.12 2.72 2.72 4.96
0.1 of the way from C_2 to Y_2: -1.09 -1.04 -1.03 -0.41 -0.34 -0.14 -0.07 0.28 0.36 1.44 1.45 2.26 2.31 3.12 3.27 4.67
0.2 of the way from C_2 to Y_2: -1.38 -1.30 -1.15 -1.10 -1.05 -0.43 -0.33 0.16 0.32 0.65 0.66 2.99 3.17 3.58 3.62 4.99
0.3 of the way from C_2 to Y_2: -1.73 -1.61 -1.35 -1.32 -1.20 -0.64 -0.47 0.02 0.05 0.13 0.25 2.53 2.69 4.48 4.64 4.99
0.4 of the way from C_2 to Y_2: -1.77 -1.56 -1.54 -1.47 -1.35 -0.84 -0.61 -0.35 -0.20 -0.07 0.18 2.08 2.23 4.12 4.34 6.25
0.5 of the way from C_2 to Y_2: -1.89 -1.67 -1.63 -1.43 -1.41 -0.98 -0.78 -0.52 -0.34 -0.06 0.18 1.69 1.83 3.80 4.01 6.24
0.6 of the way from C_2 to Y_2: -1.92 -1.79 -1.68 -1.41 -1.30 -1.08 -1.02 -0.42 -0.31 0.11 0.29 1.33 1.48 3.54 3.74 5.83
0.7 of the way from C_2 to Y_2: -1.95 -1.87 -1.69 -1.36 -1.27 -1.18 -1.17 -0.17 -0.10 0.42 0.51 1.03 1.17 3.33 3.52 5.39
0.8 of the way from C_2 to Y_2: -1.96 -1.92 -1.71 -1.49 -1.31 -1.24 -1.10 0.13 0.18 0.72 0.77 0.82 0.91 3.15 3.34 5.01
0.9 of the way from C_2 to Y_2: -1.99 -1.96 -1.75 -1.65 -1.33 -1.25 -1.05 0.38 0.41 0.59 0.72 1.00 1.04 3.03 3.22 4.75
0.1 of the way from Y_2 to Γ: -2.00 -1.98 -1.80 -1.70 -1.33 -1.24 -1.03 0.39 0.50 0.50 0.74 1.08 1.14 2.89 3.26 4.28
0.2 of the way from Y_2 to Γ: -2.00 -1.98 -1.82 -1.71 -1.29 -1.23 -1.04 0.21 0.50 0.50 0.89 1.08 1.14 2.74 3.33 3.79
0.3 of the way from Y_2 to Γ: -2.01 -1.99 -1.84 -1.70 -1.25 -1.21 -1.05 0.02 0.50 0.50 1.01 1.08 1.14 2.57 2.98 3.73
0.4 of the way from Y_2 to Γ: -2.01 -1.99 -1.83 -1.66 -1.22 -1.18 -1.06 -0.17 0.49 0.49 1.08 1.10 1.13 2.27 2.59 3.63
0.5 of the way from Y_2 to Γ: -2.03 -1.99 -1.78 -1.61 -1.19 -1.16 -1.06 -0.35 0.49 0.49 1.07 1.12 1.14 1.77 2.40 3.43
0.6 of the way from Y_2 to Γ: -2.05 -1.99 -1.65 -1.55 -1.17 -1.16 -1.04 -0.52 0.49 0.49 1.07 1.08 1.11 1.24 2.28 3.24
0.7 of the way from Y_2 to Γ: -2.01 -1.94 -1.49 -1.49 -1.17 -1.16 -1.04 -0.64 0.48 0.48 0.72 0.93 1.07 1.11 2.17 3.11
0.8 of the way from Y_2 to Γ: -1.98 -1.66 -1.43 -1.36 -1.17 -1.15 -1.06 -0.64 0.24 0.48 0.48 0.68 1.07 1.10 2.08 3.01
0.9 of the way from Y_2 to Γ: -1.96 -1.44 -1.35 -1.26 -1.17 -1.13 -1.07 -0.59 -0.08 0.36 0.48 0.48 1.08 1.10 2.03 2.94
The bands nearest the Fermi level, in eV from it, for the down spin:
Γ: -1.81 -1.23 -1.19 -1.16 -1.02 -1.02 -0.85 -0.84 0.05 0.15 1.10 1.12 1.67 1.67 2.10 3.00
Z: -1.09 -0.90 -0.90 -0.07 -0.07 0.50 0.50 0.70 0.70 1.44 1.44 2.40 2.40 4.62 4.62 5.03
D: -1.06 -0.92 -0.92 -0.07 -0.07 0.50 0.50 0.70 0.70 1.44 1.44 2.40 2.40 4.63 4.63 5.04
B: -1.83 -1.21 -1.17 -1.16 -1.07 -0.99 -0.85 -0.84 0.05 0.15 1.10 1.12 1.67 1.67 2.03 3.15
A: -1.99 -1.78 -1.58 -1.47 -1.21 -1.16 -0.95 0.61 0.68 1.10 1.17 1.69 1.69 3.08 3.21 4.84
E: -1.06 -0.81 -0.81 0.37 0.37 0.93 0.93 1.01 1.01 1.28 1.28 2.39 2.39 2.47 2.47 4.99
C_2: -1.06 -0.81 -0.81 0.37 0.37 0.93 0.93 1.01 1.01 1.28 1.28 2.39 2.39 2.47 2.47 4.99
Y_2: -1.88 -1.83 -1.61 -1.45 -1.25 -1.09 -0.99 0.61 0.68 1.10 1.17 1.69 1.69 3.08 3.21 4.77
0.1 of the way from Γ to Z: -1.81 -1.19 -1.18 -1.12 -1.03 -0.93 -0.76 -0.74 0.15 0.26 1.03 1.04 1.61 1.61 2.16 3.11
0.2 of the way from Γ to Z: -1.83 -1.21 -1.21 -1.11 -1.06 -0.61 -0.53 -0.46 0.46 0.57 0.83 0.84 1.47 1.47 2.32 3.44
0.3 of the way from Γ to Z: -1.76 -1.27 -1.27 -1.15 -1.12 -0.31 -0.25 -0.05 0.56 0.61 0.92 1.03 1.31 1.32 2.56 3.92
0.4 of the way from Γ to Z: -1.56 -1.36 -1.35 -1.21 -1.18 -0.02 0.05 0.33 0.38 0.44 1.13 1.17 1.58 1.64 2.85 4.32
0.5 of the way from Γ to Z: -1.47 -1.46 -1.36 -1.27 -1.22 0.21 0.31 0.35 0.38 0.76 1.12 1.15 2.18 2.26 3.19 4.55
0.6 of the way from Γ to Z: -1.47 -1.41 -1.31 -1.24 -1.10 0.20 0.36 0.66 0.74 1.10 1.17 1.22 2.79 2.87 3.59 4.87
0.7 of the way from Γ to Z: -1.46 -1.44 -1.21 -1.09 -0.93 0.28 0.42 1.04 1.15 1.27 1.32 1.44 3.37 3.45 3.75 4.10
0.8 of the way from Γ to Z: -1.45 -1.35 -1.04 -0.99 -0.75 0.37 0.47 1.29 1.34 1.55 1.68 1.68 2.51 3.92 3.98 4.67
0.9 of the way from Γ to Z: -1.06 -1.04 -0.96 -0.81 -0.38 0.45 0.51 1.25 1.34 1.42 1.42 2.16 2.17 4.30 4.47 4.62
0.1 of the way from Z to D: -1.09 -0.90 -0.90 -0.07 -0.07 0.50 0.50 0.70 0.70 1.44 1.44 2.40 2.40 4.62 4.62 5.03
0.2 of the way from Z to D: -1.09 -0.90 -0.90 -0.07 -0.07 0.50 0.50 0.70 0.70 1.44 1.44 2.40 2.40 4.62 4.62 5.03
0.3 of the way from Z to D: -1.08 -0.90 -0.90 -0.07 -0.07 0.50 0.50 0.70 0.70 1.44 1.44 2.40 2.40 4.62 4.62 5.03
0.4 of the way from Z to D: -1.08 -0.91 -0.91 -0.07 -0.07 0.50 0.50 0.70 0.70 1.44 1.44 2.40 2.40 4.62 4.62 5.03
0.5 of the way from Z to D: -1.08 -0.91 -0.91 -0.07 -0.07 0.50 0.50 0.70 0.70 1.44 1.44 2.40 2.40 4.62 4.62 5.03
0.6 of the way from Z to D: -1.07 -0.91 -0.91 -0.07 -0.07 0.50 0.50 0.70 0.70 1.44 1.44 2.40 2.40 4.63 4.63 5.03
0.7 of the way from Z to D: -1.07 -0.92 -0.92 -0.07 -0.07 0.50 0.50 0.70 0.70 1.44 1.44 2.40 2.40 4.63 4.63 5.04
0.8 of the way from Z to D: -1.07 -0.92 -0.92 -0.07 -0.07 0.50 0.50 0.70 0.70 1.44 1.44 2.40 2.40 4.63 4.63 5.04
0.9 of the way from Z to D: -1.07 -0.92 -0.92 -0.07 -0.07 0.50 0.50 0.70 0.70 1.44 1.44 2.40 2.40 4.63 4.63 5.04
0.1 of the way from D to B: -1.14 -1.01 -0.90 -0.83 -0.39 0.45 0.51 1.25 1.34 1.42 1.42 2.16 2.17 4.30 4.47 4.62
0.2 of the way from D to B: -1.48 -1.20 -1.12 -0.99 -0.75 0.37 0.47 1.29 1.34 1.55 1.68 1.68 2.51 3.92 3.98 4.67
0.3 of the way from D to B: -1.46 -1.35 -1.34 -1.08 -0.91 0.28 0.42 1.04 1.15 1.27 1.32 1.44 3.37 3.45 3.75 4.11
0.4 of the way from D to B: -1.49 -1.40 -1.34 -1.22 -1.08 0.21 0.36 0.66 0.74 1.10 1.17 1.22 2.79 2.87 3.60 4.87
0.5 of the way from D to B: -1.46 -1.45 -1.39 -1.27 -1.20 0.21 0.30 0.36 0.37 0.76 1.12 1.15 2.18 2.26 3.19 4.55
0.6 of the way from D to B: -1.59 -1.36 -1.36 -1.20 -1.18 -0.02 0.05 0.33 0.35 0.45 1.13 1.17 1.58 1.64 2.84 4.33
0.7 of the way from D to B: -1.76 -1.27 -1.27 -1.13 -1.13 -0.31 -0.25 -0.05 0.56 0.62 0.92 1.03 1.31 1.32 2.53 4.02
0.8 of the way from D to B: -1.84 -1.22 -1.21 -1.09 -1.09 -0.60 -0.52 -0.46 0.46 0.56 0.83 0.84 1.47 1.47 2.28 3.56
0.9 of the way from D to B: -1.83 -1.18 -1.17 -1.10 -1.07 -0.90 -0.76 -0.74 0.15 0.25 1.03 1.04 1.61 1.61 2.10 3.25
0.1 of the way from B to Γ: -1.83 -1.21 -1.17 -1.16 -1.07 -0.99 -0.85 -0.84 0.05 0.15 1.10 1.12 1.67 1.67 2.03 3.14
0.2 of the way from B to Γ: -1.82 -1.21 -1.17 -1.16 -1.07 -0.99 -0.85 -0.84 0.05 0.15 1.10 1.12 1.67 1.67 2.04 3.13
0.3 of the way from B to Γ: -1.82 -1.21 -1.17 -1.16 -1.06 -0.99 -0.85 -0.84 0.05 0.15 1.10 1.12 1.67 1.67 2.04 3.12
0.4 of the way from B to Γ: -1.82 -1.22 -1.17 -1.16 -1.06 -0.99 -0.85 -0.84 0.05 0.15 1.10 1.12 1.67 1.67 2.05 3.10
0.5 of the way from B to Γ: -1.82 -1.22 -1.18 -1.16 -1.05 -1.00 -0.85 -0.84 0.05 0.15 1.10 1.12 1.67 1.67 2.06 3.07
0.6 of the way from B to Γ: -1.81 -1.22 -1.18 -1.16 -1.05 -1.00 -0.85 -0.84 0.05 0.15 1.10 1.12 1.67 1.67 2.08 3.05
0.7 of the way from B to Γ: -1.81 -1.23 -1.18 -1.16 -1.04 -1.01 -0.85 -0.84 0.05 0.15 1.10 1.12 1.67 1.67 2.08 3.03
0.8 of the way from B to Γ: -1.81 -1.23 -1.19 -1.16 -1.03 -1.01 -0.85 -0.84 0.05 0.15 1.10 1.12 1.67 1.67 2.09 3.01
0.9 of the way from B to Γ: -1.81 -1.23 -1.19 -1.16 -1.03 -1.02 -0.85 -0.84 0.05 0.15 1.10 1.12 1.67 1.67 2.10 3.00
0.1 of the way from Γ to A: -1.83 -1.27 -1.23 -1.17 -1.15 -1.04 -0.98 -0.56 -0.04 0.41 1.10 1.12 1.67 1.67 2.12 3.02
0.2 of the way from Γ to A: -1.85 -1.61 -1.26 -1.18 -1.12 -1.09 -0.97 -0.55 0.26 0.71 1.10 1.12 1.68 1.68 2.17 3.10
0.3 of the way from Γ to A: -1.88 -1.79 -1.36 -1.27 -1.10 -1.09 -0.94 -0.54 0.72 0.97 1.10 1.13 1.68 1.68 2.25 3.21
0.4 of the way from Γ to A: -1.89 -1.81 -1.49 -1.31 -1.12 -1.07 -0.93 -0.44 1.10 1.13 1.14 1.24 1.68 1.68 2.36 3.36
0.5 of the way from Γ to A: -1.89 -1.82 -1.59 -1.36 -1.14 -1.05 -0.94 -0.28 1.10 1.14 1.19 1.68 1.68 1.78 2.48 3.54
0.6 of the way from Γ to A: -1.90 -1.82 -1.63 -1.40 -1.17 -1.04 -0.96 -0.09 1.10 1.15 1.16 1.69 1.69 2.29 2.65 3.74
0.7 of the way from Γ to A: -1.93 -1.81 -1.63 -1.43 -1.19 -1.06 -0.97 0.10 1.07 1.10 1.16 1.69 1.69 2.63 3.00 3.78
0.8 of the way from Γ to A: -1.96 -1.79 -1.61 -1.46 -1.20 -1.10 -0.96 0.29 0.95 1.10 1.16 1.69 1.69 2.81 3.35 3.83
0.9 of the way from Γ to A: -1.99 -1.79 -1.59 -1.47 -1.21 -1.14 -0.95 0.47 0.81 1.10 1.16 1.69 1.69 2.97 3.31 4.29
0.1 of the way from A to E: -1.93 -1.77 -1.55 -1.45 -1.22 -1.16 -0.96 0.67 0.72 1.02 1.06 1.61 1.63 3.12 3.27 4.93
0.2 of the way from A to E: -1.80 -1.75 -1.49 -1.36 -1.25 -1.16 -0.98 0.77 0.78 0.83 0.86 1.41 1.50 3.23 3.41 5.19
0.3 of the way from A to E: -1.72 -1.72 -1.48 -1.31 -1.19 -1.17 -0.97 0.45 0.52 0.85 1.02 1.23 1.47 3.40 3.59 5.57
0.4 of the way from A to E: -1.72 -1.64 -1.48 -1.37 -1.26 -0.94 -0.90 0.13 0.29 0.79 0.96 1.42 1.66 3.61 3.81 6.02
0.5 of the way from A to E: -1.64 -1.57 -1.46 -1.41 -1.33 -0.76 -0.67 -0.05 0.18 0.76 0.91 1.75 1.96 3.86 4.07 6.36
0.6 of the way from A to E: -1.60 -1.54 -1.40 -1.31 -1.29 -0.51 -0.35 -0.06 0.19 0.83 0.96 2.14 2.32 4.16 4.39 6.24
0.7 of the way from A to E: -1.60 -1.43 -1.28 -1.16 -1.11 -0.12 0.02 0.09 0.26 0.97 1.08 2.57 2.75 4.51 4.67 4.99
0.8 of the way from A to E: -1.27 -1.15 -1.10 -1.02 -0.90 0.18 0.34 0.48 0.66 1.12 1.23 3.01 3.20 3.58 3.63 5.01
0.9 of the way from A to E: -1.03 -0.88 -0.85 -0.21 -0.17 0.30 0.38 1.09 1.20 1.48 1.54 2.27 2.32 3.12 3.27 4.69
0.1 of the way from E to Z: -1.06 -0.81 -0.81 0.38 0.38 0.83 0.83 1.09 1.09 1.30 1.30 2.13 2.13 2.73 2.73 4.97
0.2 of the way from E to Z: -1.06 -0.81 -0.81 0.39 0.39 0.71 0.71 1.18 1.18 1.37 1.37 1.85 1.85 3.03 3.03 4.92
0.3 of the way from E to Z: -1.06 -0.82 -0.82 0.40 0.40 0.59 0.59 1.23 1.23 1.48 1.48 1.60 1.60 3.32 3.32 4.88
0.4 of the way from E to Z: -1.06 -0.83 -0.83 0.42 0.42 0.46 0.46 1.25 1.25 1.36 1.36 1.65 1.65 3.60 3.60 4.84
0.5 of the way from E to Z: -1.06 -0.85 -0.85 0.34 0.34 0.44 0.44 1.12 1.12 1.33 1.33 1.80 1.80 3.87 3.87 4.81
0.6 of the way from E to Z: -1.06 -0.86 -0.86 0.22 0.22 0.46 0.46 0.96 0.96 1.36 1.36 1.97 1.97 4.12 4.12 4.79
0.7 of the way from E to Z: -1.07 -0.88 -0.88 0.10 0.10 0.47 0.47 0.84 0.84 1.39 1.39 2.13 2.13 4.35 4.35 4.78
0.8 of the way from E to Z: -1.08 -0.89 -0.89 0.01 0.01 0.49 0.49 0.76 0.76 1.42 1.42 2.27 2.27 4.52 4.52 4.81
0.9 of the way from E to Z: -1.08 -0.90 -0.90 -0.05 -0.05 0.50 0.50 0.71 0.71 1.43 1.43 2.36 2.36 4.61 4.61 4.93
0.1 of the way from Z to C_2: -1.09 -0.90 -0.90 -0.05 -0.05 0.50 0.50 0.71 0.71 1.43 1.43 2.36 2.36 4.61 4.61 4.93
0.2 of the way from Z to C_2: -1.08 -0.89 -0.89 0.01 0.01 0.49 0.49 0.76 0.76 1.42 1.42 2.27 2.27 4.52 4.52 4.81
0.3 of the way from Z to C_2: -1.07 -0.88 -0.88 0.10 0.10 0.47 0.47 0.84 0.84 1.39 1.39 2.13 2.13 4.35 4.35 4.78
0.4 of the way from Z to C_2: -1.07 -0.86 -0.86 0.22 0.22 0.46 0.46 0.96 0.96 1.36 1.36 1.97 1.97 4.12 4.12 4.78
0.5 of the way from Z to C_2: -1.06 -0.84 -0.84 0.34 0.34 0.44 0.44 1.12 1.12 1.33 1.33 1.80 1.80 3.87 3.87 4.80
0.6 of the way from Z to C_2: -1.06 -0.83 -0.83 0.42 0.42 0.46 0.46 1.25 1.25 1.36 1.36 1.65 1.65 3.60 3.60 4.84
0.7 of the way from Z to C_2: -1.06 -0.82 -0.82 0.40 0.40 0.59 0.59 1.23 1.23 1.48 1.48 1.60 1.60 3.32 3.32 4.88
0.8 of the way from Z to C_2: -1.06 -0.81 -0.81 0.39 0.39 0.71 0.71 1.18 1.18 1.37 1.37 1.85 1.85 3.03 3.03 4.92
0.9 of the way from Z to C_2: -1.06 -0.81 -0.81 0.38 0.38 0.83 0.83 1.09 1.09 1.30 1.30 2.13 2.13 2.73 2.73 4.97
0.1 of the way from C_2 to Y_2: -1.03 -0.88 -0.85 -0.21 -0.17 0.30 0.38 1.09 1.20 1.48 1.54 2.27 2.32 3.12 3.27 4.69
0.2 of the way from C_2 to Y_2: -1.26 -1.26 -1.05 -0.98 -0.92 0.18 0.34 0.48 0.66 1.12 1.23 3.02 3.20 3.58 3.63 5.00
0.3 of the way from C_2 to Y_2: -1.58 -1.52 -1.19 -1.16 -1.14 -0.13 0.05 0.06 0.27 0.97 1.08 2.57 2.75 4.51 4.67 4.99
0.4 of the way from C_2 to Y_2: -1.63 -1.46 -1.37 -1.31 -1.31 -0.52 -0.35 -0.06 0.19 0.84 0.96 2.13 2.33 4.16 4.38 6.25
0.5 of the way from C_2 to Y_2: -1.71 -1.51 -1.46 -1.40 -1.32 -0.78 -0.67 -0.05 0.19 0.77 0.91 1.75 1.96 3.86 4.07 6.32
0.6 of the way from C_2 to Y_2: -1.72 -1.64 -1.48 -1.37 -1.23 -0.94 -0.93 0.13 0.30 0.79 0.96 1.42 1.66 3.61 3.81 5.93
0.7 of the way from C_2 to Y_2: -1.75 -1.69 -1.48 -1.32 -1.18 -1.13 -1.02 0.44 0.52 0.86 1.02 1.22 1.47 3.40 3.59 5.49
0.8 of the way from C_2 to Y_2: -1.78 -1.73 -1.50 -1.36 -1.27 -1.07 -1.05 0.76 0.78 0.84 0.86 1.41 1.50 3.24 3.40 5.11
0.9 of the way from C_2 to Y_2: -1.84 -1.79 -1.57 -1.43 -1.25 -1.08 -1.01 0.67 0.72 1.02 1.07 1.61 1.63 3.12 3.27 4.86
0.1 of the way from Y_2 to Γ: -1.88 -1.82 -1.62 -1.45 -1.24 -1.08 -0.99 0.47 0.81 1.10 1.16 1.69 1.69 2.98 3.31 4.29
0.2 of the way from Y_2 to Γ: -1.90 -1.81 -1.62 -1.46 -1.21 -1.06 -1.00 0.29 0.95 1.10 1.16 1.69 1.69 2.82 3.35 3.83
0.3 of the way from Y_2 to Γ: -1.90 -1.81 -1.63 -1.45 -1.18 -1.04 -0.99 0.10 1.08 1.10 1.16 1.69 1.69 2.64 3.00 3.77
0.4 of the way from Y_2 to Γ: -1.89 -1.80 -1.61 -1.43 -1.16 -1.04 -0.96 -0.09 1.10 1.15 1.16 1.69 1.69 2.29 2.66 3.70
0.5 of the way from Y_2 to Γ: -1.88 -1.80 -1.56 -1.39 -1.13 -1.06 -0.93 -0.27 1.10 1.14 1.19 1.68 1.68 1.78 2.50 3.50
0.6 of the way from Y_2 to Γ: -1.87 -1.80 -1.47 -1.35 -1.10 -1.08 -0.92 -0.44 1.10 1.13 1.14 1.24 1.68 1.68 2.37 3.32
0.7 of the way from Y_2 to Γ: -1.87 -1.79 -1.33 -1.30 -1.10 -1.09 -0.93 -0.54 0.72 0.97 1.10 1.13 1.68 1.68 2.27 3.19
0.8 of the way from Y_2 to Γ: -1.85 -1.61 -1.26 -1.18 -1.11 -1.10 -0.97 -0.55 0.25 0.71 1.10 1.12 1.68 1.68 2.18 3.09
0.9 of the way from Y_2 to Γ: -1.83 -1.28 -1.23 -1.16 -1.15 -1.05 -0.97 -0.57 -0.04 0.41 1.10 1.12 1.67 1.67 2.12 3.02
The density of states per eV and atom, smeared by 0.1 eV, against the energy in eV from the Fermi level. An orbital's share counts only what lies in the atoms' spheres. Energies with no states are left out. Columns: total, O p, Cu d, Ag d, Au d, up, down.
-8.0: 0.02 0.00 0.00 0.00 0.00 0.01 0.01
-7.8: 0.04 0.00 0.00 0.00 0.00 0.02 0.02
-7.6: 0.04 0.00 0.00 0.00 0.00 0.02 0.02
-7.4: 0.05 0.00 0.00 0.00 0.01 0.02 0.02
-7.2: 0.11 0.00 0.00 0.01 0.03 0.06 0.06
-7.0: 0.19 0.01 0.01 0.02 0.06 0.10 0.09
-6.8: 0.40 0.07 0.04 0.03 0.10 0.21 0.19
-6.6: 0.73 0.15 0.09 0.06 0.18 0.39 0.34
-6.4: 0.92 0.14 0.11 0.09 0.28 0.48 0.44
-6.2: 1.16 0.24 0.28 0.11 0.24 0.64 0.51
-6.0: 1.26 0.25 0.26 0.18 0.25 0.70 0.57
-5.8: 1.25 0.17 0.13 0.30 0.30 0.62 0.63
-5.6: 1.08 0.15 0.09 0.33 0.22 0.55 0.53
-5.4: 1.28 0.25 0.15 0.34 0.20 0.64 0.64
-5.2: 1.37 0.27 0.19 0.31 0.27 0.65 0.72
-5.0: 1.45 0.24 0.21 0.34 0.35 0.68 0.77
-4.8: 1.54 0.27 0.23 0.37 0.34 0.76 0.79
-4.6: 1.37 0.18 0.17 0.43 0.30 0.69 0.68
-4.4: 1.53 0.22 0.19 0.49 0.35 0.76 0.77
-4.2: 1.31 0.17 0.19 0.45 0.26 0.64 0.66
-4.0: 1.20 0.14 0.19 0.44 0.23 0.61 0.59
-3.8: 1.16 0.11 0.21 0.41 0.25 0.58 0.59
-3.6: 1.24 0.11 0.31 0.37 0.28 0.61 0.63
-3.4: 1.23 0.11 0.31 0.35 0.30 0.65 0.57
-3.2: 1.33 0.13 0.40 0.31 0.34 0.72 0.62
-3.0: 1.34 0.11 0.43 0.29 0.36 0.70 0.64
-2.8: 1.70 0.22 0.59 0.26 0.42 0.85 0.84
-2.6: 1.74 0.32 0.53 0.21 0.46 0.82 0.92
-2.4: 1.22 0.26 0.34 0.14 0.32 0.64 0.58
-2.2: 1.02 0.28 0.32 0.09 0.17 0.50 0.52
-2.0: 0.93 0.30 0.31 0.06 0.10 0.46 0.48
-1.8: 0.72 0.23 0.23 0.06 0.05 0.29 0.43
-1.6: 0.60 0.20 0.17 0.08 0.04 0.30 0.30
-1.4: 0.62 0.21 0.20 0.05 0.03 0.29 0.33
-1.2: 0.59 0.22 0.20 0.04 0.03 0.28 0.31
-1.0: 0.40 0.14 0.12 0.03 0.02 0.16 0.23
-0.8: 0.16 0.04 0.03 0.02 0.02 0.07 0.09
-0.6: 0.13 0.02 0.02 0.01 0.02 0.07 0.06
-0.4: 0.15 0.04 0.04 0.01 0.01 0.11 0.04
-0.2: 0.21 0.06 0.06 0.01 0.02 0.17 0.05
0.0: 0.20 0.06 0.06 0.01 0.02 0.14 0.07
0.2: 0.32 0.10 0.11 0.01 0.01 0.18 0.13
0.4: 0.40 0.15 0.15 0.01 0.01 0.22 0.19
0.6: 0.20 0.05 0.04 0.01 0.02 0.10 0.09
0.8: 0.20 0.05 0.05 0.01 0.02 0.09 0.11
1.0: 0.28 0.07 0.08 0.01 0.02 0.10 0.18
1.2: 0.27 0.07 0.09 0.01 0.02 0.07 0.20
1.4: 0.17 0.04 0.05 0.01 0.01 0.04 0.13
1.6: 0.16 0.03 0.04 0.01 0.01 0.05 0.11
1.8: 0.12 0.01 0.01 0.01 0.01 0.05 0.07
2.0: 0.07 0.01 0.00 0.01 0.01 0.03 0.04
2.2: 0.10 0.00 0.00 0.01 0.01 0.05 0.05
2.4: 0.12 0.01 0.00 0.01 0.01 0.06 0.06
2.6: 0.08 0.01 0.00 0.01 0.01 0.04 0.04
2.8: 0.06 0.00 0.00 0.00 0.01 0.03 0.03
3.0: 0.11 0.01 0.00 0.01 0.01 0.06 0.05
3.2: 0.14 0.01 0.00 0.01 0.01 0.07 0.07
3.4: 0.11 0.01 0.00 0.01 0.01 0.06 0.05
3.6: 0.09 0.01 0.00 0.01 0.01 0.04 0.05
3.8: 0.10 0.01 0.00 0.01 0.01 0.05 0.05
4.0: 0.12 0.01 0.00 0.01 0.01 0.06 0.06
4.2: 0.17 0.01 0.00 0.01 0.02 0.09 0.08
4.4: 0.12 0.01 0.00 0.01 0.01 0.06 0.07
4.6: 0.12 0.01 0.00 0.01 0.01 0.06 0.06
4.8: 0.20 0.01 0.00 0.01 0.02 0.10 0.10
5.0: 0.22 0.01 0.00 0.01 0.02 0.11 0.11
5.2: 0.17 0.01 0.00 0.01 0.01 0.08 0.09
5.4: 0.17 0.01 0.00 0.01 0.01 0.09 0.08
5.6: 0.20 0.01 0.00 0.01 0.01 0.10 0.10
5.8: 0.20 0.02 0.01 0.01 0.01 0.10 0.10
6.0: 0.17 0.02 0.00 0.01 0.01 0.08 0.09
6.2: 0.20 0.02 0.00 0.01 0.01 0.10 0.10
6.4: 0.20 0.02 0.01 0.01 0.01 0.10 0.10
6.6: 0.21 0.02 0.00 0.01 0.01 0.11 0.11
6.8: 0.23 0.02 0.00 0.01 0.01 0.11 0.12
7.0: 0.25 0.02 0.00 0.01 0.01 0.13 0.12
7.2: 0.28 0.03 0.00 0.01 0.01 0.14 0.14
7.4: 0.26 0.03 0.00 0.01 0.01 0.13 0.13
7.6: 0.31 0.03 0.01 0.01 0.01 0.16 0.16
7.8: 0.27 0.03 0.01 0.01 0.01 0.14 0.14
8.0: 0.32 0.03 0.01 0.01 0.01 0.16 0.16
8.2: 0.38 0.04 0.01 0.01 0.01 0.19 0.19
8.4: 0.33 0.03 0.01 0.01 0.01 0.16 0.17
8.6: 0.23 0.02 0.01 0.01 0.01 0.11 0.12
8.8: 0.23 0.02 0.01 0.01 0.01 0.12 0.12
9.0: 0.29 0.02 0.01 0.01 0.01 0.15 0.14
9.2: 0.29 0.03 0.01 0.01 0.01 0.15 0.15
9.4: 0.32 0.03 0.01 0.01 0.01 0.16 0.16
9.6: 0.36 0.04 0.01 0.01 0.01 0.18 0.18
9.8: 0.42 0.04 0.01 0.01 0.01 0.22 0.21
10.0: 0.40 0.03 0.01 0.01 0.01 0.20 0.21
10.2: 0.35 0.03 0.01 0.01 0.01 0.17 0.18
10.4: 0.38 0.03 0.01 0.01 0.01 0.19 0.19
10.6: 0.33 0.02 0.01 0.01 0.01 0.16 0.17
10.8: 0.35 0.03 0.01 0.01 0.01 0.18 0.17
11.0: 0.42 0.03 0.01 0.01 0.01 0.21 0.21
11.2: 0.39 0.02 0.01 0.01 0.01 0.19 0.20
11.4: 0.36 0.02 0.01 0.01 0.01 0.17 0.18
11.6: 0.32 0.02 0.01 0.01 0.01 0.16 0.16
11.8: 0.34 0.02 0.01 0.01 0.01 0.17 0.17
12.0: 0.28 0.02 0.01 0.01 0.01 0.14 0.14
12.2: 0.29 0.02 0.01 0.01 0.01 0.15 0.14
12.4: 0.36 0.02 0.01 0.01 0.01 0.18 0.18
12.6: 0.37 0.02 0.01 0.01 0.01 0.18 0.19
12.8: 0.32 0.02 0.01 0.01 0.01 0.16 0.16
13.0: 0.32 0.02 0.01 0.01 0.01 0.16 0.16
13.2: 0.39 0.02 0.01 0.01 0.01 0.20 0.19
13.4: 0.44 0.02 0.01 0.01 0.01 0.22 0.22
13.6: 0.37 0.02 0.01 0.01 0.01 0.18 0.19
13.8: 0.33 0.01 0.01 0.01 0.01 0.16 0.16
14.0: 0.33 0.02 0.01 0.01 0.01 0.17 0.17

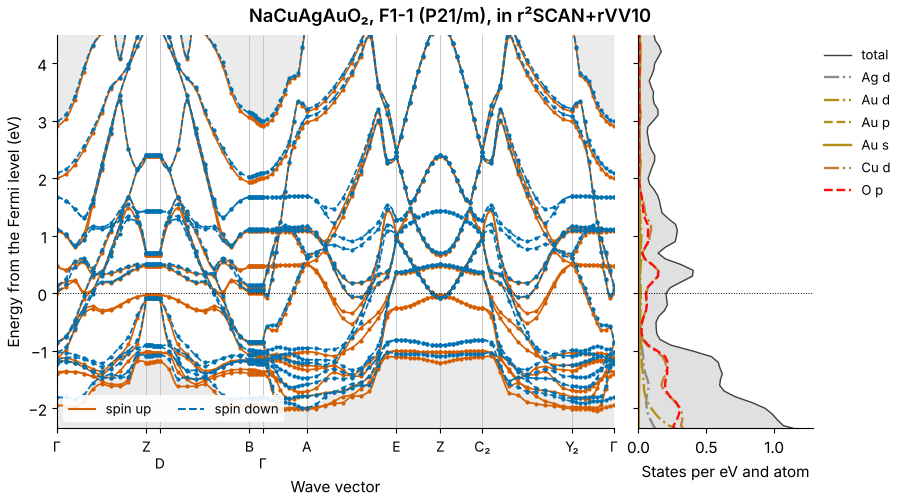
Bands and density of states of F1-1, in its cell of 24 atoms. It is a metal. Dots are calculated levels and lines join them in order of energy; only 16 bands round the Fermi level were kept for each spin, and any others lie in the grey areas.
